# Phonon polaritons: Y3Ga5B8O24, polymorph F1

The nominal charges in Y3Ga5B8O24 are Y +3, Ga +3, B +3 and O -2.

The state of this polymorph that was run is F1-1.

The modes are from r²SCAN+rVV10, and the response to a field from r²SCAN, in our DFT code.

Light and a polar vibration of the same frequency mix into a phonon polariton. Its wave vector is k = 2πν√ε(ν), where ε(ν) is ε∞ plus each mode's S/(ν₀² − ν²). The strengths S follow from the Born charges and the modes, and are printed in the log of the infrared spectrum.

With ε∞ of 3.479, 3.485 and 3.170 along x, y and z, and without damping, these give the following. A dash marks a negative permittivity, at which no wave travels. Only the diagonal is used, which is approximate in a crystal of this low symmetry.

| cm⁻¹ | ε xx | ε yy | ε zz | k/2π along x, y, z's fields (cm⁻¹) |
| --- | --- | --- | --- | --- |
| 20.4 | 13.60 | 13.28 | 11.59 | 75 74 69 |
| 40.4 | 14.39 | 13.88 | 11.92 | 153 151 139 |
| 60.4 | 18.03 | 16.32 | 12.91 | 256 244 217 |
| 80.4 | 12.91 | 13.43 | 12.47 | 289 295 284 |
| 100.4 | 573.18 | 249.92 | 30.36 | 2404 1587 553 |
| 120.4 | 31.21 | 17.29 | 15.60 | 673 501 476 |
| 140.4 | 33.48 | -1.89 | 31.12 | 812 – 783 |
| 160.4 | 36.23 | 3.71 | 30.50 | 966 309 886 |
| 180.4 | 5.67 | 1.10 | 45.31 | 430 190 1214 |
| 200.4 | 9.11 | 7.20 | -20.68 | 605 538 – |
| 220.4 | -9.05 | 0.78 | -2459.74 | – 195 – |
| 240.4 | 204.96 | 26.63 | -9.03 | 3442 1241 – |
| 260.4 | 8.17 | 57.01 | -1.76 | 744 1966 – |
| 280.4 | -8.37 | 1.00 | 5.71 | – 280 670 |
| 300.4 | 7.78 | 9.22 | 1.78 | 838 912 401 |
| 320.4 | -32.54 | -23.81 | -5.63 | – – – |
| 340.4 | 7.80 | 25.24 | 2.14 | 951 1710 498 |
| 360.4 | -24.81 | -30.41 | 3.96 | – – 717 |
| 380.4 | -7.43 | -15.95 | 4.99 | – – 850 |
| 400.4 | 0.39 | -0.65 | -3.61 | 251 – – |
| 420.4 | -4.45 | -3.19 | 4.35 | – – 877 |
| 440.4 | -1.38 | 0.18 | -5.36 | – 188 – |
| 460.4 | -0.41 | -0.75 | -1.38 | – – – |
| 480.4 | 0.80 | 0.78 | 0.68 | 429 426 397 |
| 500.4 | 1.49 | 1.41 | 1.55 | 610 595 624 |
| 520.4 | 2.04 | 2.01 | 2.16 | 744 738 765 |
| 540.4 | 2.49 | 2.46 | 2.64 | 853 848 877 |
| 560.4 | 2.88 | 2.86 | 3.06 | 952 947 981 |
| 580.4 | 3.27 | 3.23 | 3.49 | 1050 1043 1084 |
| 600.4 | 3.71 | 3.63 | 3.97 | 1156 1144 1196 |
| 620.4 | 4.81 | 4.07 | 4.56 | 1361 1252 1325 |
| 640.4 | 5.48 | 5.42 | 5.50 | 1499 1491 1501 |
| 660.4 | 6.92 | -3.09 | 6.39 | 1737 – 1669 |
| 680.4 | -3.12 | -26.29 | 6.88 | – – 1784 |
| 700.4 | 1.71 | 1.62 | 17.13 | 916 892 2899 |
| 720.4 | 2.68 | 2.97 | -48.88 | 1178 1242 – |
| 740.4 | 2.55 | 1.82 | -15.16 | 1183 999 – |
| 760.4 | 3.25 | 3.15 | -2.89 | 1372 1350 – |
| 780.4 | 3.50 | 3.44 | -1.17 | 1460 1448 – |
| 800.4 | 3.69 | 3.66 | -0.21 | 1538 1531 – |
| 820.4 | 3.87 | 3.84 | 0.38 | 1613 1608 504 |
| 840.4 | 4.02 | 4.00 | 0.78 | 1686 1681 743 |
| 860.4 | 4.18 | 4.16 | 1.08 | 1759 1754 895 |
| 880.4 | 4.33 | 4.30 | 1.31 | 1833 1827 1008 |
| 900.4 | 4.50 | 4.46 | 1.50 | 1910 1901 1101 |
| 920.4 | 4.72 | 4.61 | 1.65 | 2001 1977 1181 |
| 940.4 | 4.90 | 4.77 | 1.77 | 2083 2054 1253 |
| 960.4 | 4.80 | 4.93 | 1.88 | 2103 2132 1318 |
| 980.4 | 5.03 | 5.12 | 1.97 | 2198 2219 1378 |
| 1000.4 | 5.26 | 5.34 | 2.06 | 2295 2311 1435 |
| 1020.4 | 5.51 | 5.58 | 2.13 | 2396 2411 1489 |
| 1040.4 | 5.80 | 5.87 | 2.19 | 2505 2520 1541 |
| 1060.4 | 6.13 | 6.20 | 2.25 | 2626 2641 1591 |
| 1080.4 | 6.55 | 6.62 | 2.30 | 2764 2780 1640 |
| 1100.4 | 7.07 | 7.16 | 2.35 | 2926 2944 1687 |
| 1120.4 | 7.78 | 7.87 | 2.39 | 3124 3142 1734 |
| 1140.4 | 8.78 | 8.87 | 2.44 | 3378 3397 1780 |
| 1160.4 | 10.34 | 10.43 | 2.47 | 3732 3747 1825 |
| 1180.4 | 13.23 | 13.19 | 2.51 | 4294 4287 1871 |
| 1200.4 | 21.26 | 19.89 | 2.56 | 5534 5353 1919 |
| 1220.4 | -26.39 | 180.85 | 2.50 | – 16412 1929 |
| 1240.4 | 88.19 | 414.12 | 2.68 | 11649 25242 2029 |
| 1260.4 | -2.74 | -10.46 | 2.67 | – – 2060 |
| 1280.4 | -11.96 | -13.29 | 2.57 | – – 2054 |
| 1300.4 | -10.65 | -7.39 | 2.40 | – – 2014 |
| 1320.4 | -4.15 | -3.28 | 2.61 | – – 2134 |
| 1340.4 | -2.04 | -1.06 | 2.67 | – – 2190 |
| 1360.4 | -1.63 | -1.92 | 2.66 | – – 2217 |
| 1380.4 | -0.71 | -0.74 | 2.69 | – – 2264 |
| 1400.4 | -0.14 | -0.14 | 2.71 | – – 2306 |
| 1420.4 | 0.29 | 0.29 | 2.73 | 759 770 2346 |
| 1440.4 | 0.62 | 0.63 | 2.74 | 1132 1141 2386 |
| 1460.4 | 0.89 | 0.90 | 2.76 | 1376 1382 2426 |
| 1480.4 | 1.11 | 1.12 | 2.77 | 1560 1565 2466 |
| 1500.4 | 1.30 | 1.30 | 2.79 | 1709 1713 2505 |
| 1520.4 | 1.46 | 1.46 | 2.80 | 1836 1839 2544 |
| 1540.4 | 1.60 | 1.60 | 2.81 | 1947 1949 2583 |
| 1560.4 | 1.72 | 1.72 | 2.82 | 2046 2048 2621 |
| 1580.4 | 1.83 | 1.83 | 2.83 | 2136 2138 2660 |
| 1600.4 | 1.92 | 1.92 | 2.84 | 2218 2220 2698 |
| 1620.4 | 2.01 | 2.01 | 2.85 | 2296 2297 2736 |
| 1640.4 | 2.08 | 2.09 | 2.86 | 2368 2370 2774 |
| 1660.4 | 2.15 | 2.16 | 2.87 | 2437 2439 2813 |
| 1680.4 | 2.22 | 2.22 | 2.88 | 2502 2504 2850 |
| 1700.4 | 2.28 | 2.28 | 2.89 | 2565 2567 2888 |
| 1720.4 | 2.33 | 2.33 | 2.89 | 2626 2627 2926 |
| 1740.4 | 2.38 | 2.38 | 2.90 | 2684 2686 2964 |
| 1760.4 | 2.42 | 2.43 | 2.91 | 2741 2742 3001 |

Where some of the whole tensor's principal values are negative and others positive the crystal is hyperbolic, and guides light on cones. These are the ranges over which the number of negative values stays the same, leaving out those narrower than 3 cm⁻¹:

| From (cm⁻¹) | To (cm⁻¹) | Signs |
| --- | --- | --- |
| 69 | 72 | one principal value negative |
| 123 | 130 | one principal value negative |
| 142 | 148 | one principal value negative |
| 149 | 162 | one principal value negative |
| 166 | 172 | one principal value negative |
| 173 | 180 | one principal value negative |
| 191 | 204 | one principal value negative |
| 205 | 211 | one principal value negative |
| 220 | 226 | one principal value negative |
| 228 | 241 | one principal value negative |
| 241 | 249 | two negative |
| 250 | 257 | two negative |
| 257 | 262 | one principal value negative |
| 262 | 270 | two negative |
| 270 | 277 | one principal value negative |
| 278 | 285 | one principal value negative |
| 291 | 298 | one principal value negative |
| 304 | 314 | one principal value negative |
| 319 | 332 | one principal value negative |
| 332 | 338 | one principal value negative |
| 359 | 363 | two negative |
| 364 | 373 | two negative |
| 373 | 377 | one principal value negative |
| 377 | 389 | two negative |
| 389 | 396 | one principal value negative |
| 396 | 404 | two negative |
| 404 | 408 | one principal value negative |
| 409 | 429 | two negative |
| 430 | 435 | two negative |
| 435 | 440 | all three negative |
| 440 | 448 | two negative |
| 448 | 457 | all three negative |
| 457 | 465 | two negative |
| 465 | 476 | one principal value negative |
| 673 | 679 | one principal value negative |
| 679 | 687 | two negative |
| 688 | 691 | one principal value negative |
| 716 | 730 | one principal value negative |
| 733 | 739 | one principal value negative |
| 740 | 806 | one principal value negative |
| 1217 | 1221 | one principal value negative |
| 1222 | 1225 | two negative |
| 1225 | 1231 | one principal value negative |
| 1241 | 1248 | one principal value negative |
| 1248 | 1259 | two negative |
| 1260 | 1266 | one principal value negative |
| 1267 | 1277 | two negative |
| 1278 | 1291 | two negative |
| 1291 | 1296 | one principal value negative |
| 1296 | 1343 | two negative |
| 1343 | 1349 | one principal value negative |
| 1349 | 1404 | two negative |
| 1404 | 1408 | one principal value negative |

A flat face binds a surface polariton near where ε rises through −1, and a small sphere resonates where it rises through −2. Taking each axis as if it were isotropic, and leaving out crossings that lie within 1 cm⁻¹ of a mode with strength along that axis:

| Axis | ε = −1 (cm⁻¹) | ε = −2 (cm⁻¹) |
| --- | --- | --- |
| x | 70, 129, 145, 151, 170, 228, 252, 281, 290, 323, 336, 357, 361, 391, 399, 428, 434, 442, 455, 684, 1228, 1242, 1261, 1292, 1346, 1373 | 70, 129, 145, 150, 169, 227, 249, 252, 281, 323, 336, 357, 361, 390, 399, 426, 433, 438, 451, 682, 1228, 1242, 1261, 1292, 1341, 1356 |
| y | 70, 143, 159, 166, 178, 254, 276, 323, 350, 373, 395, 400, 428, 432, 438, 459, 661, 688, 732, 1228, 1264, 1294, 1341, 1374 | 70, 143, 159, 166, 178, 254, 275, 323, 350, 373, 394, 399, 424, 436, 455, 661, 686, 1227, 1263, 1294, 1333, 1360 |
| z | 204, 210, 214, 266, 296, 308, 323, 365, 402, 413, 432, 444, 463, 783 | 204, 210, 214, 260, 295, 307, 322, 365, 401, 412, 432, 443, 458, 768 |

With a break of under 0.5 cm⁻¹ taken as none, the widest band in which ε is under −1 is 1295.7–1346.1 cm⁻¹ along x, 1295.7–1340.7 cm⁻¹ along y and 739.8–783.1 cm⁻¹ along z. Such a band can end within 1 cm⁻¹ of a mode, and so at a crossing that the table leaves out.

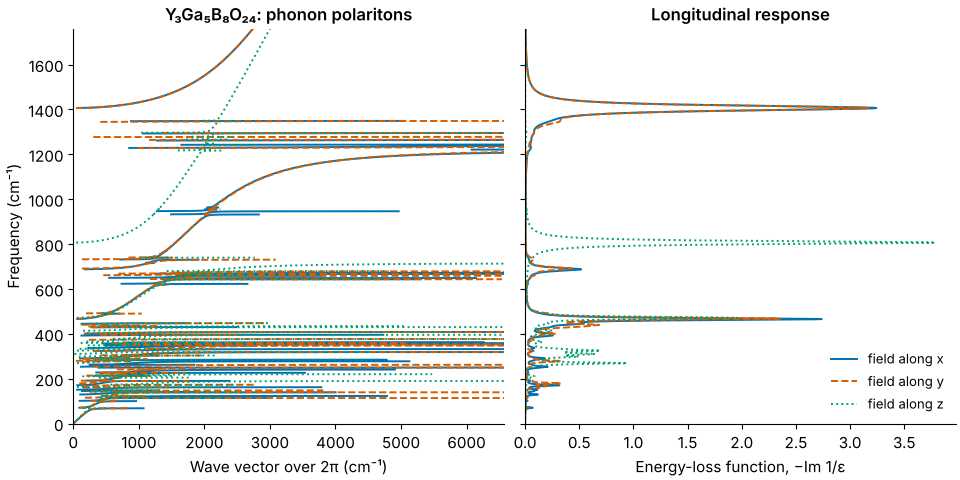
Left: the dispersion of light in polymorph F1 of Y3Ga5B8O24, without damping, for a field along each Cartesian axis. No wave travels where a curve is missing. Right: the energy-loss function with the assumed widths, which peaks at the longitudinal frequencies.

The widest ranges over which it is hyperbolic without a break, on a grid with steps of 0.29 cm⁻¹, are 1241–1408, 364–435 and 740–806 cm⁻¹.
